# Powder patterns and thermal motion: Mg2SbP3O12, polymorph F1

DFT here is VASP in r²SCAN+rVV10.

The nominal charges in Mg2SbP3O12 are Mg +2, Sb +5, P +5 and O -2.

The phonons here are calculated in the learned interatomic potential that was used for the structure search.

A powder pattern is how a laboratory would recognise the phase. The lines' places follow from the cell by Bragg's law, λ = 2d sin θ, and their strengths from the structure factor F = Σ f·exp(−2π² g·U·g)·exp(2πi g·r), summed over the atoms. Here g is the reciprocal vector of length 1/d, r an atom's place, U its tensor of mean square displacements, and f its scattering strength. For X-rays f starts at the atomic number and falls with sin θ/λ, and for neutrons it's a fixed length, which doesn't grow with the atomic number. Both come from standard tables for neutral, natural atoms. The wavelength is set to λ = 1.5406 Å (copper Kα₁) throughout.

Polymorph F1's values are those of ordering F2-1 (P-1, 36 atoms) alone. It stands for 100% of the weight at 300 K, which is its own and that of any other orderings that weren't calculated and are assigned to it. It is periodic, so disorder among the sites isn't included.

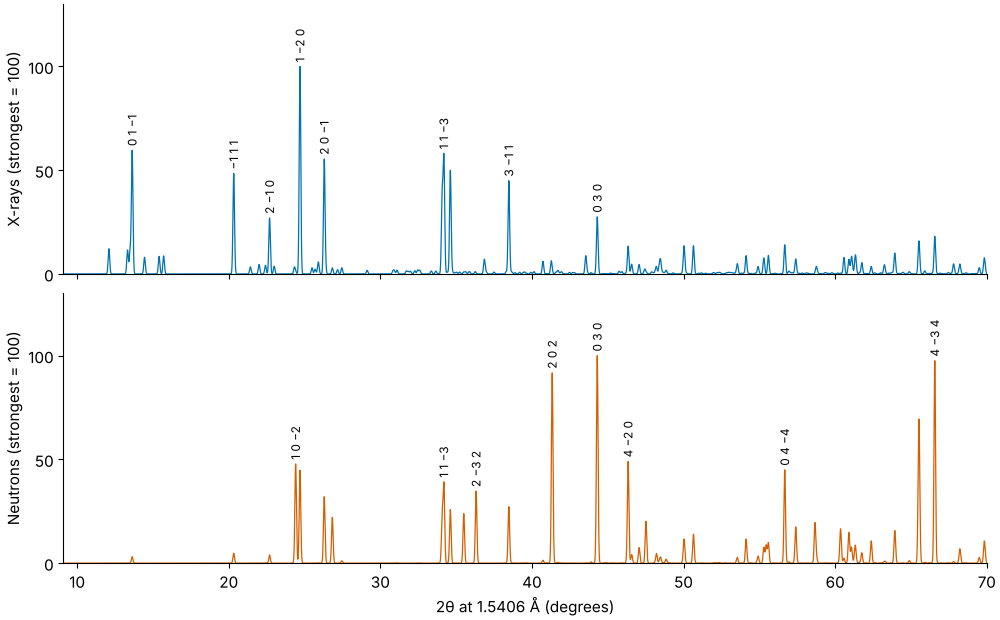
The calculated powder pattern of F1, for X-rays (top) and neutrons (bottom). Lines are given a full width of 0.12°, and some strong peaks are labelled, in the conventional cell of F1, by the reflection that adds the most at their top.

## Polymorph F1

DFT's static cell, in P-1, has a = 7.808, b = 7.909 and c = 8.304 Å, with α = 114.5°, β = 90.9° and γ = 118.5°. The thermal strain comes from the learned potential's phonons in twelve strained cells. To first order it is the elastic compliance times Σ E·γ/V, where E is a mode's energy with its zero-point part, γ its Grüneisen tensor and V the volume. At 300 K that gives 0.32%, 0.57% and 0.64% along a, b and c. The cell then has a = 7.833, b = 7.954 and c = 8.357 Å, with α = 114.7°, β = 91.0° and γ = 118.3°, which is 1.5% larger in volume. The fractional coordinates are left as DFT's.

### Thermal motion

An atom of mass m has U = Σ E·e·e*/(m·ω²), averaged over the mesh's wave vectors and summed over the branches, where E is a mode's energy with its zero-point part and e the atom's part of its eigenvector. These come from the learned potential's harmonic phonons, on a mesh of 8×8×8. A finite mesh misses a little of the longest waves' motion. At 300 K the distinct sites have the following, in Å², with B = 8π²U for the mean.

| Element and Wyckoff letter | x | y | z | Least U | Middle | Greatest | Mean U | B |
| --- | --- | --- | --- | --- | --- | --- | --- | --- |
| O i | 0.9622 | 0.9828 | 0.7422 | 0.0037 | 0.0068 | 0.0078 | 0.0061 | 0.48 |
| O i | 0.1388 | 0.3383 | 0.0973 | 0.0037 | 0.0068 | 0.0078 | 0.0061 | 0.48 |
| O i | 0.4675 | 0.9915 | 0.7589 | 0.0035 | 0.0055 | 0.0074 | 0.0055 | 0.43 |
| O i | 0.0600 | 0.6343 | 0.1946 | 0.0040 | 0.0084 | 0.0097 | 0.0074 | 0.58 |
| O i | 0.6003 | 0.7079 | 0.1456 | 0.0041 | 0.0074 | 0.0096 | 0.0070 | 0.56 |
| O i | 0.2078 | 0.3454 | 0.5771 | 0.0034 | 0.0056 | 0.0095 | 0.0062 | 0.49 |
| O i | 0.7087 | 0.3462 | 0.5763 | 0.0034 | 0.0053 | 0.0083 | 0.0057 | 0.45 |
| O i | 0.6320 | 0.3200 | 0.0850 | 0.0035 | 0.0057 | 0.0081 | 0.0058 | 0.45 |
| O i | 0.2648 | 0.0253 | 0.9880 | 0.0047 | 0.0071 | 0.0085 | 0.0068 | 0.53 |
| O i | 0.7188 | 0.9512 | 0.5133 | 0.0042 | 0.0080 | 0.0093 | 0.0072 | 0.57 |
| O i | 0.5933 | 0.6936 | 0.6509 | 0.0039 | 0.0065 | 0.0069 | 0.0058 | 0.46 |
| O i | 0.0723 | 0.6361 | 0.6799 | 0.0039 | 0.0064 | 0.0068 | 0.0057 | 0.45 |
| Mg a | 0.0000 | 0.0000 | 0.0000 | 0.0050 | 0.0058 | 0.0062 | 0.0057 | 0.45 |
| Mg f | 0.5000 | 0.0000 | 0.5000 | 0.0045 | 0.0076 | 0.0141 | 0.0088 | 0.69 |
| Mg i | 0.8392 | 0.6807 | 0.1580 | 0.0048 | 0.0077 | 0.0093 | 0.0073 | 0.57 |
| P i | 0.7697 | 0.8348 | 0.5876 | 0.0032 | 0.0034 | 0.0046 | 0.0037 | 0.29 |
| P i | 0.9011 | 0.5045 | 0.7528 | 0.0032 | 0.0034 | 0.0044 | 0.0037 | 0.29 |
| P i | 0.4257 | 0.1568 | 0.9221 | 0.0031 | 0.0035 | 0.0048 | 0.0038 | 0.30 |
| Sb i | 0.6657 | 0.3324 | 0.3297 | 0.0031 | 0.0032 | 0.0032 | 0.0032 | 0.25 |

| T (K) | Mean U of O | Mean U of Mg | Mean U of P | Mean U of Sb |
| --- | --- | --- | --- | --- |
| 0 | 0.0029 | 0.0029 | 0.0015 | 0.0008 |
| 100 | 0.0034 | 0.0035 | 0.0019 | 0.0013 |
| 200 | 0.0047 | 0.0052 | 0.0027 | 0.0022 |
| 300 | 0.0063 | 0.0072 | 0.0037 | 0.0032 |
| 400 | 0.0079 | 0.0094 | 0.0048 | 0.0042 |
| 600 | 0.0114 | 0.0137 | 0.0069 | 0.0062 |
| 900 | 0.0168 | 0.0203 | 0.0102 | 0.0092 |

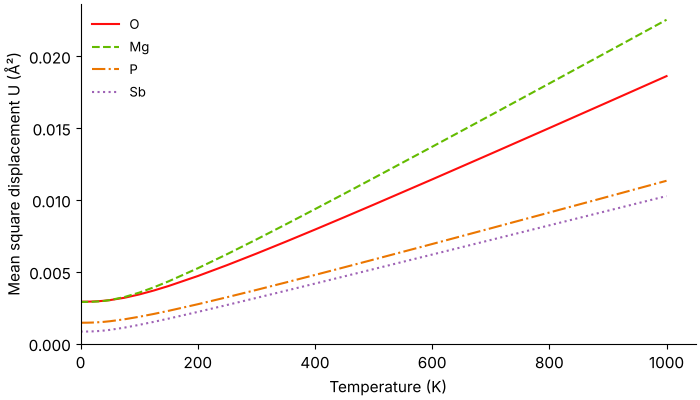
The harmonic mean square displacement along one direction in F1, averaged over directions and over each element's atoms. What remains at 0 K is zero-point motion.

### The strongest X-ray line, worked through

For 0 1 −1, d = 6.4915 Å, so 2θ = 13.63° and sin θ/λ = 0.0770 per Å. Each element's sum is over its atoms in the calculated cell of 36, and holds their phases and thermal factors.

| Element | f (electrons) | Sum, real part | Imaginary part |
| --- | --- | --- | --- |
| O | 7.54 | 1.356 | 0.000 |
| Mg | 10.98 | −1.973 | 0.000 |
| P | 13.80 | 0.247 | 0.000 |
| Sb | 48.60 | 1.997 | 0.000 |

Adding f times each sum gives |F| = 89.0 electrons. The line's strength is |F|² times the number of equivalent reflections, 2, times the Lorentz and polarisation factor (1 + cos²2θ)/(sin²θ·cos θ) = 139.1. Neutrons have the same form without the factor 1 + cos²2θ.

### Lines

From 2θ = 3.1° to 70°, 173 distinct reflections reach 1% of the strongest for X-rays or for neutrons. These are the 150 strongest. Reflections that overlap are listed apart.

| h k l | d (Å) | 2θ (°) | Equivalents | X-ray F (electrons) | X-ray strength (strongest = 100) | Neutron F (fm) | Neutron strength (strongest = 100) |
| --- | --- | --- | --- | --- | --- | --- | --- |
| 0 0 1 | 7.3113 | 12.10 | 2 | 35.7 | 20.5 | 0.6 | 0.0 |
| 1 0 0 | 6.6399 | 13.32 | 2 | 38.3 | 19.4 | 1.0 | 0.1 |
| 1 −1 0 | 6.5577 | 13.49 | 2 | 38.3 | 18.9 | 1.0 | 0.1 |
| 0 1 −1 | 6.4915 | 13.63 | 2 | 89.0 | 100.0 | 9.7 | 6.0 |
| 0 1 0 | 6.1269 | 14.45 | 2 | 34.8 | 13.5 | 0.4 | 0.0 |
| 1 0 −1 | 5.7471 | 15.41 | 2 | 38.1 | 14.3 | 0.6 | 0.0 |
| 1 −1 1 | 5.6381 | 15.71 | 2 | 39.4 | 14.7 | 0.9 | 0.0 |
| −1 1 1 | 4.3658 | 20.32 | 2 | 85.8 | 41.0 | 12.5 | 4.7 |
| 1 0 1 | 4.3643 | 20.33 | 2 | 85.6 | 40.7 | 12.4 | 4.5 |
| 0 1 −2 | 4.1438 | 21.43 | 2 | 33.9 | 5.7 | 0.8 | 0.0 |
| 1 1 −1 | 4.0368 | 22.00 | 2 | 40.4 | 7.7 | 2.8 | 0.2 |
| 1 −2 1 | 3.9623 | 22.42 | 2 | 39.4 | 7.0 | 3.3 | 0.3 |
| 2 −1 0 | 3.9153 | 22.69 | 2 | 101.4 | 45.5 | 17.9 | 7.6 |
| 0 1 1 | 3.8644 | 23.00 | 2 | 38.2 | 6.3 | 0.6 | 0.0 |
| 0 0 2 | 3.6556 | 24.33 | 2 | 36.9 | 5.2 | 0.1 | 0.0 |
| 1 0 −2 | 3.6445 | 24.40 | 2 | 15.5 | 0.9 | 47.7 | 47.1 |
| 1 1 0 | 3.6421 | 24.42 | 2 | 15.2 | 0.9 | 47.5 | 46.8 |
| 1 −1 2 | 3.6020 | 24.70 | 2 | 150.8 | 84.4 | 46.2 | 43.4 |
| 1 −2 0 | 3.6013 | 24.70 | 2 | 150.9 | 84.4 | 46.2 | 43.3 |
| 0 2 −1 | 3.4914 | 25.49 | 2 | 38.1 | 5.0 | 1.8 | 0.1 |
| −2 1 1 | 3.4642 | 25.70 | 2 | 33.5 | 3.8 | 0.4 | 0.0 |
| 2 −1 1 | 3.4391 | 25.89 | 2 | 32.7 | 3.6 | 0.0 | 0.0 |
| 1 1 −2 | 3.4348 | 25.92 | 2 | 44.7 | 6.7 | 4.1 | 0.3 |
| 2 0 −1 | 3.3863 | 26.30 | 2 | 167.7 | 91.3 | 58.7 | 62.0 |
| 1 −2 2 | 3.3768 | 26.37 | 2 | 43.3 | 6.0 | 4.3 | 0.3 |
| 2 −2 1 | 3.3201 | 26.83 | 2 | 20.8 | 1.4 | 49.6 | 42.6 |
| 2 0 0 | 3.3200 | 26.83 | 2 | 34.2 | 3.6 | 0.6 | 0.0 |
| 2 −2 0 | 3.2788 | 27.18 | 2 | 33.8 | 3.5 | 0.2 | 0.0 |
| 0 2 −2 | 3.2457 | 27.46 | 2 | 41.0 | 5.0 | 11.5 | 2.2 |
| 0 2 0 | 3.0634 | 29.13 | 2 | 33.8 | 3.0 | 0.1 | 0.0 |
| −1 1 2 | 2.8978 | 30.83 | 2 | 31.4 | 2.3 | 1.0 | 0.0 |
| 1 0 2 | 2.8899 | 30.92 | 2 | 33.3 | 2.5 | 3.6 | 0.2 |
| 2 0 −2 | 2.8735 | 31.10 | 2 | 36.6 | 3.0 | 5.1 | 0.3 |
| 2 −2 2 | 2.8191 | 31.72 | 2 | 33.7 | 2.5 | 1.7 | 0.0 |
| 1 1 1 | 2.8080 | 31.84 | 2 | 30.4 | 2.0 | 0.8 | 0.0 |
| −1 2 1 | 2.7958 | 31.99 | 2 | 32.3 | 2.2 | 1.9 | 0.0 |
| 0 1 −3 | 2.7718 | 32.27 | 2 | 35.7 | 2.7 | 0.8 | 0.0 |
| 2 0 1 | 2.7560 | 32.46 | 2 | 39.0 | 3.2 | 3.2 | 0.1 |
| −2 2 1 | 2.7448 | 32.60 | 2 | 38.7 | 3.1 | 5.1 | 0.3 |
| −2 1 2 | 2.6837 | 33.36 | 2 | 35.4 | 2.5 | 0.3 | 0.0 |
| 2 −1 2 | 2.6605 | 33.66 | 2 | 35.2 | 2.4 | 1.4 | 0.0 |
| 2 1 −1 | 2.6319 | 34.04 | 2 | 36.9 | 2.5 | 4.5 | 0.2 |
| 0 1 2 | 2.6288 | 34.08 | 2 | 179.2 | 59.9 | 62.2 | 42.7 |
| 1 1 −3 | 2.6210 | 34.18 | 2 | 159.0 | 46.8 | 58.0 | 36.9 |
| 1 2 −1 | 2.6195 | 34.20 | 2 | 158.9 | 46.7 | 57.7 | 36.5 |
| 1 2 −2 | 2.6037 | 34.42 | 2 | 28.6 | 1.5 | 1.4 | 0.0 |
| 1 −2 3 | 2.5896 | 34.61 | 2 | 153.0 | 42.2 | 48.3 | 25.0 |
| 1 −3 1 | 2.5888 | 34.62 | 2 | 153.5 | 42.4 | 48.5 | 25.2 |
| 2 −3 1 | 2.5806 | 34.73 | 2 | 36.3 | 2.4 | 0.8 | 0.0 |
| 3 −1 0 | 2.5601 | 35.02 | 2 | 28.9 | 1.5 | 3.1 | 0.1 |
| 3 −2 0 | 2.5458 | 35.22 | 2 | 29.9 | 1.5 | 1.4 | 0.0 |
| 2 1 −2 | 2.5266 | 35.50 | 2 | 30.7 | 1.6 | 67.2 | 46.2 |
| 1 0 −3 | 2.5181 | 35.63 | 2 | 32.3 | 1.8 | 1.6 | 0.0 |
| −3 1 1 | 2.5035 | 35.84 | 2 | 28.7 | 1.4 | 1.8 | 0.0 |
| 3 −2 1 | 2.4761 | 36.25 | 2 | 33.6 | 1.8 | 0.4 | 0.0 |
| 2 −3 2 | 2.4719 | 36.31 | 2 | 11.3 | 0.2 | 82.7 | 67.1 |
| 0 0 3 | 2.4371 | 36.85 | 2 | 62.0 | 6.0 | 2.5 | 0.1 |
| 0 2 1 | 2.4362 | 36.87 | 2 | 61.8 | 6.0 | 2.7 | 0.1 |
| 2 1 0 | 2.4289 | 36.98 | 2 | 32.4 | 1.6 | 1.7 | 0.0 |
| 2 −3 0 | 2.3968 | 37.49 | 2 | 31.9 | 1.5 | 0.9 | 0.0 |
| 1 2 0 | 2.3481 | 38.30 | 2 | 35.9 | 1.9 | 3.2 | 0.1 |
| −3 2 1 | 2.3383 | 38.47 | 2 | 163.2 | 38.1 | 54.5 | 26.2 |
| 3 −1 1 | 2.3376 | 38.48 | 2 | 163.6 | 38.2 | 55.0 | 26.7 |
| 2 0 −3 | 2.2797 | 39.50 | 2 | 34.6 | 1.6 | 0.4 | 0.0 |
| 2 −2 3 | 2.2453 | 40.13 | 2 | 38.5 | 1.9 | 1.7 | 0.0 |
| −3 1 2 | 2.2143 | 40.72 | 2 | 64.6 | 5.2 | 13.1 | 1.4 |
| 3 0 0 | 2.2133 | 40.73 | 2 | 64.5 | 5.2 | 13.1 | 1.4 |
| 3 −3 0 | 2.1859 | 41.27 | 2 | 64.5 | 5.1 | 8.0 | 0.5 |
| 3 −2 2 | 2.1857 | 41.27 | 2 | 64.3 | 5.1 | 8.3 | 0.5 |
| −2 2 2 | 2.1829 | 41.33 | 2 | 22.8 | 0.6 | 107.2 | 89.4 |
| 2 0 2 | 2.1821 | 41.34 | 2 | 22.8 | 0.6 | 107.3 | 89.5 |
| 3 0 −2 | 2.1704 | 41.58 | 2 | 34.6 | 1.4 | 2.3 | 0.0 |
| 0 3 −3 | 2.1638 | 41.71 | 2 | 48.3 | 2.8 | 10.3 | 0.8 |
| −2 1 3 | 2.0772 | 43.54 | 2 | 83.8 | 7.6 | 5.1 | 0.2 |
| 2 1 1 | 2.0759 | 43.56 | 2 | 84.0 | 7.6 | 4.8 | 0.2 |
| 0 1 −4 | 2.0434 | 44.29 | 2 | 151.3 | 23.9 | 120.3 | 99.6 |
| 0 3 0 | 2.0423 | 44.32 | 2 | 151.8 | 24.0 | 120.6 | 100.0 |
| −1 3 1 | 1.9738 | 45.94 | 2 | 38.8 | 1.4 | 6.4 | 0.3 |
| 4 −2 0 | 1.9577 | 46.34 | 2 | 154.7 | 22.5 | 122.0 | 94.8 |
| 1 2 −4 | 1.9488 | 46.57 | 2 | 64.0 | 3.8 | 25.4 | 4.1 |
| 1 3 −2 | 1.9479 | 46.59 | 2 | 64.1 | 3.8 | 25.5 | 4.1 |
| 1 −3 4 | 1.9295 | 47.06 | 2 | 64.9 | 3.8 | 34.5 | 7.4 |
| 1 −4 2 | 1.9289 | 47.07 | 2 | 64.7 | 3.8 | 34.2 | 7.3 |
| 3 0 −3 | 1.9157 | 47.42 | 2 | 46.9 | 2.0 | 3.9 | 0.1 |
| 3 1 −1 | 1.9149 | 47.44 | 2 | 46.8 | 2.0 | 4.1 | 0.1 |
| 2 2 −3 | 1.9120 | 47.52 | 2 | 31.9 | 0.9 | 79.9 | 38.9 |
| 1 0 −4 | 1.8981 | 47.88 | 2 | 40.2 | 1.4 | 4.1 | 0.1 |
| 1 −1 4 | 1.8879 | 48.16 | 2 | 45.7 | 1.8 | 11.8 | 0.8 |
| −4 1 1 | 1.8860 | 48.21 | 2 | 69.0 | 4.1 | 37.4 | 8.3 |
| 3 −3 3 | 1.8794 | 48.39 | 2 | 59.4 | 3.0 | 10.8 | 0.7 |
| 3 −4 1 | 1.8793 | 48.40 | 2 | 59.6 | 3.0 | 10.8 | 0.7 |
| 2 −4 3 | 1.8762 | 48.48 | 2 | 110.4 | 10.4 | 30.0 | 5.3 |
| 4 −3 1 | 1.8629 | 48.85 | 2 | 53.8 | 2.4 | 25.3 | 3.7 |
| 2 0 −4 | 1.8223 | 50.01 | 2 | 123.9 | 12.2 | 46.2 | 11.9 |
| 2 2 0 | 1.8210 | 50.05 | 2 | 124.1 | 12.2 | 46.3 | 12.0 |
| 2 −2 4 | 1.8010 | 50.64 | 2 | 121.2 | 11.3 | 49.7 | 13.5 |
| 2 −4 0 | 1.8006 | 50.65 | 2 | 121.8 | 11.4 | 49.8 | 13.6 |
| −1 2 3 | 1.7104 | 53.53 | 2 | 75.8 | 3.9 | 23.5 | 2.8 |
| 1 1 3 | 1.7101 | 53.54 | 2 | 75.0 | 3.8 | 22.7 | 2.6 |
| 4 0 −2 | 1.6931 | 54.12 | 2 | 146.0 | 14.1 | 67.4 | 22.3 |
| 0 2 −5 | 1.6711 | 54.90 | 2 | 70.8 | 3.2 | 27.1 | 3.5 |
| 0 4 −1 | 1.6702 | 54.93 | 2 | 70.8 | 3.2 | 26.7 | 3.4 |
| 4 −4 2 | 1.6601 | 55.29 | 2 | 139.5 | 12.3 | 55.8 | 14.8 |
| −1 1 4 | 1.6562 | 55.44 | 2 | 0.5 | 0.0 | 42.8 | 8.7 |
| 1 2 2 | 1.6555 | 55.46 | 2 | 0.8 | 0.0 | 42.6 | 8.6 |
| 1 0 4 | 1.6519 | 55.59 | 2 | 108.5 | 7.3 | 44.7 | 9.4 |
| −1 3 2 | 1.6517 | 55.60 | 2 | 108.6 | 7.3 | 44.4 | 9.3 |
| 0 4 −4 | 1.6229 | 56.67 | 2 | 196.5 | 23.0 | 137.9 | 86.8 |
| 3 1 −4 | 1.6044 | 57.39 | 2 | 102.2 | 6.1 | 62.4 | 17.5 |
| 3 2 −2 | 1.6038 | 57.41 | 2 | 102.1 | 6.0 | 62.1 | 17.3 |
| 3 −4 4 | 1.5726 | 58.66 | 2 | 1.9 | 0.0 | 65.0 | 18.3 |
| 3 −5 2 | 1.5724 | 58.67 | 2 | 1.9 | 0.0 | 65.2 | 18.4 |
| −4 3 2 | 1.5704 | 58.75 | 2 | 67.6 | 2.5 | 25.8 | 2.9 |
| 4 −1 2 | 1.5698 | 58.77 | 2 | 67.3 | 2.5 | 25.6 | 2.8 |
| −4 2 3 | 1.5328 | 60.34 | 2 | 6.2 | 0.0 | 63.6 | 16.8 |
| 4 0 1 | 1.5320 | 60.37 | 2 | 6.2 | 0.0 | 63.8 | 16.9 |
| 1 3 −5 | 1.5276 | 60.56 | 2 | 70.7 | 2.6 | 18.0 | 1.3 |
| 2 −3 5 | 1.5274 | 60.57 | 2 | 91.0 | 4.2 | 15.3 | 1.0 |
| 1 4 −3 | 1.5271 | 60.59 | 2 | 71.1 | 2.6 | 18.3 | 1.4 |
| 2 −5 1 | 1.5269 | 60.59 | 2 | 91.3 | 4.3 | 15.4 | 1.0 |
| −4 4 1 | 1.5201 | 60.90 | 2 | 106.5 | 5.7 | 59.2 | 14.4 |
| 4 −2 3 | 1.5198 | 60.91 | 2 | 106.2 | 5.7 | 59.2 | 14.3 |
| 1 0 −5 | 1.5165 | 61.05 | 2 | 115.2 | 6.7 | 44.3 | 8.0 |
| 1 3 1 | 1.5157 | 61.09 | 2 | 115.8 | 6.7 | 44.4 | 8.0 |
| 2 3 −4 | 1.5112 | 61.29 | 2 | 88.5 | 3.9 | 46.6 | 8.8 |
| 1 −1 5 | 1.5103 | 61.33 | 2 | 113.2 | 6.4 | 35.3 | 5.1 |
| −1 4 1 | 1.5098 | 61.35 | 2 | 114.0 | 6.5 | 36.0 | 5.2 |
| −5 3 1 | 1.5011 | 61.75 | 2 | 94.8 | 4.4 | 34.5 | 4.8 |
| 5 −2 1 | 1.5008 | 61.76 | 2 | 94.9 | 4.4 | 34.8 | 4.8 |
| 2 −5 4 | 1.4875 | 62.38 | 2 | 112.5 | 6.1 | 72.6 | 20.8 |
| −5 2 2 | 1.4695 | 63.23 | 2 | 84.0 | 3.3 | 6.2 | 0.1 |
| 5 −1 0 | 1.4691 | 63.25 | 2 | 84.3 | 3.3 | 6.7 | 0.2 |
| 4 1 −3 | 1.4681 | 63.30 | 2 | 58.4 | 1.6 | 20.7 | 1.7 |
| −3 3 3 | 1.4553 | 63.92 | 2 | 137.5 | 8.6 | 63.6 | 15.4 |
| 3 0 3 | 1.4548 | 63.94 | 2 | 137.5 | 8.6 | 63.8 | 15.5 |
| 4 −5 3 | 1.4359 | 64.89 | 2 | 52.6 | 1.2 | 24.7 | 2.3 |
| −4 1 4 | 1.4238 | 65.50 | 2 | 175.3 | 13.3 | 139.3 | 71.4 |
| 4 1 0 | 1.4230 | 65.54 | 2 | 175.9 | 13.4 | 139.9 | 72.0 |
| 4 −5 0 | 1.4037 | 66.57 | 2 | 190.2 | 15.1 | 162.0 | 94.5 |
| 4 −3 4 | 1.4036 | 66.57 | 2 | 189.8 | 15.0 | 161.9 | 94.4 |
| 0 3 −6 | 1.3813 | 67.79 | 2 | 104.2 | 4.4 | 14.7 | 0.8 |
| 0 5 −2 | 1.3806 | 67.83 | 2 | 105.1 | 4.4 | 15.1 | 0.8 |
| −5 1 3 | 1.3738 | 68.21 | 2 | 97.0 | 3.7 | 44.3 | 6.8 |
| 5 0 −1 | 1.3734 | 68.23 | 2 | 96.6 | 3.7 | 43.6 | 6.6 |
| 5 −5 1 | 1.3514 | 69.50 | 2 | 82.3 | 2.6 | 28.2 | 2.7 |
| 5 −4 3 | 1.3514 | 69.50 | 2 | 81.7 | 2.5 | 27.6 | 2.6 |
| 3 2 −5 | 1.3460 | 69.82 | 2 | 124.0 | 5.8 | 51.6 | 9.0 |
| 3 3 −3 | 1.3456 | 69.84 | 2 | 124.6 | 5.9 | 52.4 | 9.3 |
| 1 1 −6 | 1.3454 | 69.86 | 2 | 58.9 | 1.3 | 27.3 | 2.5 |
| 1 4 0 | 1.3445 | 69.91 | 2 | 59.2 | 1.3 | 27.2 | 2.5 |

## Limits

As a test, six supercells were drawn from the harmonic phonons' own distribution of displacements, with zero-point motion. This is the rms force that the harmonic constants miss in them, as a share of the whole, at the first of 100, 300 and 600 K where it passes 40%. The test's supercell is smaller than the phonons', and has harmonic constants of its own. A large share need not shift an element's mean frequency much.

| T (K) | All atoms of F1 | O | Mg | P | Sb |
| --- | --- | --- | --- | --- | --- |
| 600 | 24% | 24% | 40% | 21% | 26% |

Texture, absorption, anomalous scattering and diffuse scattering are left out. Each ordering is periodic, so lines that come only from its order would be weaker, broader or absent in a disordered sample. With the force constants interpolated between the supercell's own wave vectors, F1 has imaginary modes down to 0.36i THz, which are left out of any sum that meets them. At q = (−1/17, −1/17, 1/17) in the conventional cell's reciprocal axes, interpolation gives 0.36i THz, and a supercell that holds that wave vector gives 0.52 THz. So that mode is an artefact of the interpolation. False softness tends to overstate the atoms' thermal motion, and makes other values that hang on the lowest modes less sure. For Mg in F1 40% of the rms force isn't harmonic at 600 K, so that element's motion is rough from there. No separate long-range electric term is added to the phonons, so the splitting of longitudinal from transverse optical modes is missing at Γ and rough near it.
